# Growing a film: the amorphous limit and substrates: AlAsXeO5, polymorph S16

The nominal charges in AlAsXeO5 are Al +3, As +5, Xe +2 and O -2.

Five copies of S1, of 128 atoms each, were melted in the learned potential at 4000 K, which is superheated and no melting point, and held there for 8 ps. Each liquid was relaxed as it stood, and also cooled from 3000 to 800 K at 68.8 K/ps and then relaxed.

To melt it, the crystal was expanded and heated in steps. The slowest element's mean square displacement in each step, as the median of the five, and then in each held liquid over its second half:
```
1200 K  0.90 Å²
1600 K  1.37 Å²
2000 K  2.49 Å²
2500 K  1.88 Å²
3200 K  3.36 Å²
4000 K  14.93 Å²
in the liquids: 20.4 34.4 33.8 23.1 21.3 Å²
```

Energies in meV/atom at 0 K. Strongest Bragg peak (S1 has 0.99; above 0.5 not counted as a glass). Share of the nominal anions bonded to another one.
```
melt  quench   E - E(S1)  V/V(S1)  Bragg peak  paired anions
   1  at once     +330.2     1.12        0.10           0.35  not fully relaxed
   2  at once     +311.6     1.12        0.11           0.33  not fully relaxed
   3  at once     +338.4     1.06        0.12           0.38
   4  at once     +366.3     1.08        0.17           0.38  not fully relaxed
   5  at once     +324.2     1.11        0.12           0.35
   1  cooled      +265.2     1.17        0.12           0.35
   2  cooled      +233.9     1.12        0.21           0.33
   3  cooled      +264.3     1.08        0.13           0.35
   4  cooled      +275.3     1.11        0.10           0.38
   5  cooled      +263.9     1.13        0.11           0.35
at once: 5 glasses, lowest +311.6, mean +334.1, standard deviation 20.5
cooled: 5 glasses, lowest +233.9, mean +260.5, standard deviation 15.6
```

The samples are small and were cooled in picoseconds, so a real amorphous film would lie lower, and the limit is an upper bound. The standard deviation is between melts, and leaves out the error of the potential. Only lattices were compared, with nothing calculated of the interface or of reactions at it. Matches in large cells often arise by chance. The glasses have more bonds between anions than the crystal, so they aren't quite the same compound in another arrangement.

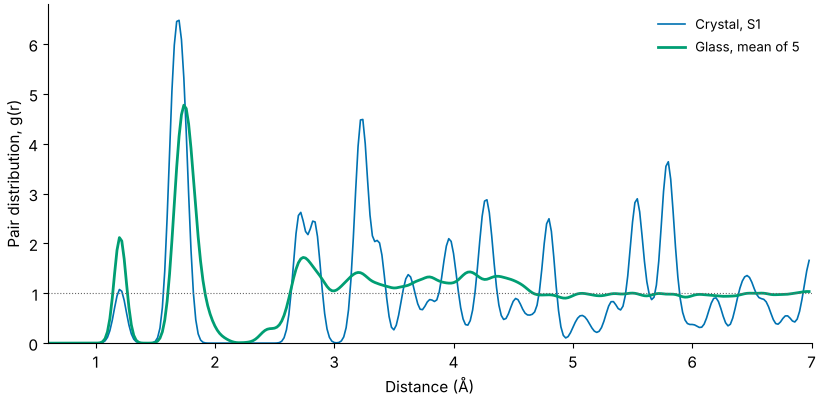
The pair distribution of all atoms in S1 and in the cooled glasses, broadened by 0.05 Å.

Each close polymorph's matches follow. Planes are indexed in the conventional cell on the first line, and a positive strain stretches the film.

```
S16: P3m1, a b c 5.537 5.537 25.086, angles 90.0 90.0 120.0, from DFT
substrate  face        film plane  cells, film:substrate  area (Å²)  film's strains (%)
Pt         (1 1 1)     (0 0 1)                       1:4       26.7  +0.33 +0.33
SrTiO3     (1 1 1)     (0 0 1)                       1:1       26.3  -0.47 -0.47
ZnO        (0 0 0 1)   (0 0 1)                       1:3       27.1  +1.06 +1.06
AlN        (0 0 0 1)   (0 0 1)                       1:3       25.0  -2.99 -2.99
KTaO3      (1 1 1)     (0 0 1)                       1:1       27.5  +1.70 +1.70
MgAl2O4    (1 1 1)     (0 0 1)                       1:1       28.2  +2.98 +2.98
substrates that match: 6 of 29
```

```
S17: Cm, a b c 51.042 5.536 9.589, angles 90.0 100.7 90.0, from DFT
substrate  face        film plane  cells, film:substrate  area (Å²)  film's strains (%)
Pt         (1 1 1)     (1 0 0)                       1:8       53.5  +0.37 +0.36
SrTiO3     (1 1 1)     (1 0 0)                       1:2       52.6  -0.44 -0.45
ZnO        (0 0 0 1)   (1 0 0)                       1:6       54.2  +1.09 +1.08
KTaO3      (1 1 1)     (1 0 0)                       1:2       54.9  +1.73 +1.72
AlN        (0 0 0 1)   (1 0 0)                       1:6       50.0  -2.96 -2.97
SiC        (0 0 0 1)   (1 0 0)                      2:13      106.4  +0.11 +0.10
substrates that match: 12 of 29, the first 6 shown
```

```
S7: R-3m, a b c 5.538 5.538 75.272, angles 90.0 90.0 120.0, from DFT
substrate  face        film plane  cells, film:substrate  area (Å²)  film's strains (%)
Pt         (1 1 1)     (0 0 1)                       1:4       26.7  +0.32 +0.32
SrTiO3     (1 1 1)     (0 0 1)                       1:1       26.3  -0.49 -0.49
ZnO        (0 0 0 1)   (0 0 1)                       1:3       27.1  +1.05 +1.05
KTaO3      (1 1 1)     (0 0 1)                       1:1       27.5  +1.68 +1.68
MgAl2O4    (1 1 1)     (0 0 1)                       1:1       28.2  +2.97 +2.97
substrates that match: 5 of 29
```

```
S6: R-3m, a b c 5.537 5.537 75.903, angles 90.0 90.0 120.0, from DFT
substrate  face        film plane  cells, film:substrate  area (Å²)  film's strains (%)
Pt         (1 1 1)     (0 0 1)                       1:4       26.7  +0.34 +0.34
SrTiO3     (1 1 1)     (0 0 1)                       1:1       26.3  -0.46 -0.46
ZnO        (0 0 0 1)   (0 0 1)                       1:3       27.1  +1.07 +1.07
AlN        (0 0 0 1)   (0 0 1)                       1:3       25.0  -2.98 -2.98
KTaO3      (1 1 1)     (0 0 1)                       1:1       27.5  +1.70 +1.70
MgAl2O4    (1 1 1)     (0 0 1)                       1:1       28.2  +2.99 +2.99
substrates that match: 6 of 29
```

```
S3: R-3m, a b c 5.536 5.536 37.300, angles 90.0 90.0 120.0, from DFT
substrate  face        film plane  cells, film:substrate  area (Å²)  film's strains (%)
Pt         (1 1 1)     (0 0 1)                       1:4       26.7  +0.35 +0.35
SrTiO3     (1 1 1)     (0 0 1)                       1:1       26.3  -0.45 -0.45
ZnO        (0 0 0 1)   (0 0 1)                       1:3       27.1  +1.08 +1.08
AlN        (0 0 0 1)   (0 0 1)                       1:3       25.0  -2.97 -2.97
KTaO3      (1 1 1)     (0 0 1)                       1:1       27.5  +1.71 +1.71
MgAl2O4    (1 1 1)     (0 0 1)                       1:1       28.2  +3.00 +3.00
substrates that match: 7 of 29, the first 6 shown
```

```
S1: P-1, a b c 5.538 9.605 24.302, angles 100.3 96.5 90.0, from DFT
substrate  face        film plane  cells, film:substrate  area (Å²)  film's strains (%)
Pt         (1 1 1)     (0 0 1)                       1:8       53.5  +0.33 +0.19
SrTiO3     (1 1 1)     (0 0 1)                       1:2       52.6  -0.48 -0.62
ZnO        (0 0 0 1)   (0 0 1)                       1:6       54.2  +1.06 +0.91
KTaO3      (1 1 1)     (0 0 1)                       1:2       54.9  +1.69 +1.54
MgAl2O4    (1 1 1)     (0 0 1)                       1:2       56.3  +2.98 +2.83
SiC        (0 0 0 1)   (0 0 1)                      2:13      106.4  +0.08 -0.07
substrates that match: 13 of 29, the first 6 shown
```

```
S2: C2/m, a b c 48.340 5.538 9.607, angles 90.0 100.4 90.0, from DFT
substrate  face        film plane  cells, film:substrate  area (Å²)  film's strains (%)
Pt         (1 1 1)     (1 0 0)                       1:8       53.5  +0.33 +0.17
SrTiO3     (1 1 1)     (1 0 0)                       1:2       52.6  -0.48 -0.64
ZnO        (0 0 0 1)   (1 0 0)                       1:6       54.2  +1.05 +0.89
KTaO3      (1 1 1)     (1 0 0)                       1:2       54.9  +1.69 +1.53
MgAl2O4    (1 1 1)     (1 0 0)                       1:2       56.3  +2.97 +2.81
SiC        (0 0 0 1)   (1 0 0)                      2:13      106.4  +0.07 -0.09
substrates that match: 13 of 29, the first 6 shown
```

```
S4: P-3m1, a b c 5.536 5.536 25.107, angles 90.0 90.0 120.0, from DFT
substrate  face        film plane  cells, film:substrate  area (Å²)  film's strains (%)
Pt         (1 1 1)     (0 0 1)                       1:4       26.7  +0.35 +0.35
SrTiO3     (1 1 1)     (0 0 1)                       1:1       26.3  -0.46 -0.46
ZnO        (0 0 0 1)   (0 0 1)                       1:3       27.1  +1.08 +1.08
AlN        (0 0 0 1)   (0 0 1)                       1:3       25.0  -2.97 -2.97
KTaO3      (1 1 1)     (0 0 1)                       1:1       27.5  +1.71 +1.71
MgAl2O4    (1 1 1)     (0 0 1)                       1:1       28.2  +3.00 +3.00
substrates that match: 6 of 29
```

```
S5: R-3m, a b c 5.537 5.537 37.278, angles 90.0 90.0 120.0, from DFT
substrate  face        film plane  cells, film:substrate  area (Å²)  film's strains (%)
Pt         (1 1 1)     (0 0 1)                       1:4       26.7  +0.35 +0.35
SrTiO3     (1 1 1)     (0 0 1)                       1:1       26.3  -0.46 -0.46
ZnO        (0 0 0 1)   (0 0 1)                       1:3       27.1  +1.07 +1.07
AlN        (0 0 0 1)   (0 0 1)                       1:3       25.0  -2.97 -2.97
KTaO3      (1 1 1)     (0 0 1)                       1:1       27.5  +1.71 +1.71
MgAl2O4    (1 1 1)     (0 0 1)                       1:1       28.2  +2.99 +2.99
substrates that match: 7 of 29, the first 6 shown
```

```
S8: Cm, a b c 48.305 5.538 9.608, angles 90.0 92.3 90.0, from DFT
substrate  face        film plane  cells, film:substrate  area (Å²)  film's strains (%)
Pt         (1 1 1)     (1 0 0)                       1:8       53.5  +0.33 +0.16
SrTiO3     (1 1 1)     (1 0 0)                       1:2       52.6  -0.48 -0.65
ZnO        (0 0 0 1)   (1 0 0)                       1:6       54.2  +1.05 +0.88
KTaO3      (1 1 1)     (1 0 0)                       1:2       54.9  +1.69 +1.52
MgAl2O4    (1 1 1)     (1 0 0)                       1:2       56.3  +2.97 +2.80
SiC        (0 0 0 1)   (1 0 0)                      2:13      106.4  +0.07 -0.10
substrates that match: 13 of 29, the first 6 shown
```

```
S123: P1, a b c 5.648 13.228 14.044, angles 91.4 100.1 102.2, from DFT
substrate  face        film plane  cells, film:substrate  area (Å²)  film's strains (%)
NaCl       (0 0 1)     (0 1 0)                       1:5       77.0  +0.98 -2.28
LiF        (0 0 1)     (0 1 0)                      1:10       79.1  +2.31 -0.99
KTaO3      (0 0 1)     (0 1 0)                       1:5       79.3  +2.44 -0.87
GaAs       (0 0 1)     (0 1 0)                       1:5       79.8  +2.77 -0.55
Ge         (0 0 1)     (0 1 0)                       1:5       79.9  +2.85 -0.47
SrTiO3     (0 0 1)     (0 1 0)                       1:5       75.9  +0.25 -2.99
substrates that match: 9 of 29, the first 6 shown
```

```
S147: P1, a b c 5.648 16.630 17.234, angles 61.3 90.0 80.5, from DFT
substrate  face        film plane  cells, film:substrate  area (Å²)  film's strains (%)
MgAl2O4    (0 0 1)     (0 1 0)                       1:3       97.5  +0.96 -0.74
LiF        (0 0 1)     (0 1 1)                      1:12       94.9  -0.31 -1.16
Ge         (0 0 1)     (0 1 0)                       1:6       95.9  +0.11 -1.58
GaAs       (0 0 1)     (0 1 0)                       1:6       95.7  +0.03 -1.66
KTaO3      (0 0 1)     (0 1 0)                       1:6       95.1  -0.29 -1.98
substrates that match: 5 of 29
```

Those substrates' conventional cells, in Å, as relaxed in r²SCAN+rVV10:
```
Pt       Fm-3m     3.929 3.929 3.929
SrTiO3   Pm-3m     3.897 3.897 3.897
ZnO      P6_3mc    3.231 3.231 5.201
AlN      P6_3mc    3.101 3.101 4.969
KTaO3    Pm-3m     3.982 3.982 3.982
MgAl2O4  Fd-3m     8.064 8.064 8.064
SiC      P6_3mc    3.074 3.074 10.063
NaCl     Fm-3m     5.551 5.551 5.551
LiF      Fm-3m     3.977 3.977 3.977
GaAs     F-43m     5.649 5.649 5.649
Ge       Fd-3m     5.654 5.654 5.654
```
